# Optical properties: Eu3Nb4CrO16, polymorph S1 (part 1 of 2)

The nominal charges in Eu3Nb4CrO16 are Eu +3, Nb +5, Cr +3 and O -2.

It is one ordered structure, in space group P2/c.



### Set-up

The cell has 48 atoms, and these vectors in Å, which fix the axes x, y and z and all fractional coordinates: a₁ = (0.4287, 0.0000, -5.2283); a₂ = (0.0000, -5.5386, 0.0000); a₃ = (-19.9329, 0.0000, 0.0000). The ground state is that of r²SCAN+rVV10 in VASP, at 600 eV on a 3×3×1 mesh, with 426 valence electrons. A Hubbard U − J of 2.9 eV on the d shell of Cr and 5.6 eV on the f shell of Eu is added, as calculated in VASP for this composition (for Cr chosen within the range tried to match half of HSE06's gap; for Eu chosen within the range tried to match HSE06's gap), and the structure is kept as the learned potential relaxed it, since its DFT run took no relaxation step. The spins are in the lowest collinear order that was found for a cell of 48 atoms, with opposed sublattices.

```
       N       E                     dE             d eps       ncg     rms          rms(c)
DAV:   1    -0.801468946933E+03   -0.80147E+03   -0.26014E-03  8550   0.243E-01    0.396E-01
DAV:   2    -0.801468977553E+03   -0.30620E-04   -0.31771E-04  4605   0.596E-02    0.303E-01
DAV:   3    -0.801468983114E+03   -0.55609E-05   -0.62145E-05  4245   0.388E-02    0.194E-01
DAV:   4    -0.801468988024E+03   -0.49096E-05   -0.35738E-05  4185   0.425E-02    0.125E-01
DAV:   5    -0.801468993690E+03   -0.56661E-05   -0.26746E-05  4050   0.343E-02
   1 F= -.80146899E+03 E0= -.80146899E+03  d E =-.107372E-61  mag=     6.0000
```

Its density was then held while many empty bands were found on other meshes. ε₂ is the sum of the squared dipoles of all the vertical transitions at each energy, broadened by Gaussians of 0.1 eV, since tetrahedra need too much memory in so large a cell. This treats electrons and holes as independent, so it has no excitons, no local fields and no transitions that need a phonon. These are the optical run's main settings.

```
ENCUT = 600
NBANDS = 386
ISMEAR = 0
SIGMA = 0.1
ISPIN = 2
LDAU = True
LDAUL = -1 2 -1 3
LDAUU = 0.0 2.9 0.0 5.6
METAGGA = R2SCAN
LUSE_VDW = True
BPARAM = 11.95
CPARAM = 0.0093
ICHARG = 11
LOPTICS = True
OMEGAMAX = 120
NEDOS = 12001
CSHIFT = 1e-06
```

### Convergence

On the 3×3×1 mesh VASP's real part begins with the static tensor:

```
  frequency dependent      REAL DIELECTRIC FUNCTION (independent particle, no local field effects) density-density
     E(ev)        X           Y           Z
    0.000000    5.168798    4.753008    4.796872
```

On the 4×4×1 mesh VASP's real part begins with the static tensor:

```
  frequency dependent      REAL DIELECTRIC FUNCTION (independent particle, no local field effects) density-density
     E(ev)        X           Y           Z
    0.000000    5.200865    4.783383    4.826615
```

| Mesh | Distinct points | Bands | Complete to (eV) | Least direct gap (eV) | ε₁(0) along x | Along y | Along z | Mean |
| --- | --- | --- | --- | --- | --- | --- | --- | --- |
| 3×3×1 | 4 | 390 | 20.02 | 2.550 | 5.168 | 4.753 | 4.796 | 4.906 |
| 4×4×1 | 9 | 400 | 21.02 | 2.523 | 5.200 | 4.783 | 4.826 | 4.937 |

A run is complete up to its top band's lowest level, measured from the valence top. VASP rounds the number of bands up to suit its processors, so two meshes can have unlike numbers. The finer mesh is the one used from here on. As a check, the static limit was also summed directly from the dipoles at the mesh's points, as ε = 1 + (8π e²/V) Σ w r²/ΔE, where r² is the squared dipole as a mean over x, y and z, with e² = 14.400 eV Å, V = 577.21 Å³ and w each point's weight with its spins. That gives 4.937, against 4.937 from VASP. Up to 18 eV, where both runs are complete, this sum is 4.545 on the coarser mesh and 4.543 on the finer. The table shows how this sum and the oscillator strengths build up with the transitions' energy.

| Up to (eV) | ε₁(0) so far | Electrons' worth of strength |
| --- | --- | --- |
| 3 | 1.001 | 0.00 |
| 4 | 1.062 | 0.33 |
| 5 | 1.398 | 3.38 |
| 6 | 2.062 | 11.75 |
| 7 | 2.531 | 19.98 |
| 8 | 2.930 | 29.38 |
| 9 | 3.330 | 41.50 |
| 10 | 3.713 | 55.95 |
| 12 | 4.189 | 79.51 |
| 14 | 4.370 | 92.00 |
| 16 | 4.464 | 100.79 |
| 18 | 4.543 | 110.42 |
| 20 | 4.625 | 122.78 |
| 22 | 4.707 | 137.99 |
| 24 | 4.762 | 149.92 |
| 26 | 4.794 | 158.32 |
| 28 | 4.833 | 170.33 |
| 30 | 4.858 | 179.10 |
| all | 4.937 | 225.95 |

A complete set of bands would give about the cell's 426 electrons, so 200 are missing, all in transitions above 21.02 eV. One electron's strength at the energy ΔE adds (4π e² ħ²/mV)/ΔE² = 2.39 eV²/ΔE² to the static permittivity. So the permittivity here is too low, by at most 200 × 2.39/21.02² = 1.08, and by less as far as those transitions lie higher.

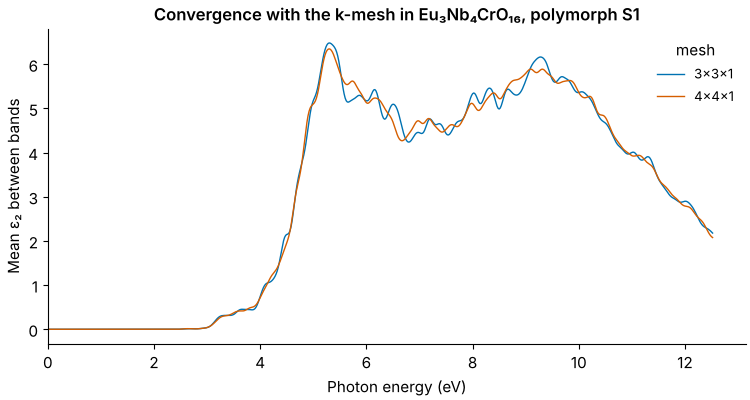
The mean ε₂ of transitions between bands on each k-mesh, as calculated, with no shift and no further smoothing.

### The gap

The band edges were sought on the finer mesh and in a further run at the held density, at Γ and at the points where the band edges lay without a U. These are VASP's levels in eV round the gap, where the edges and the least direct gap lie.

```
 spin component 1
 k-point     1 :       0.0000    0.5000    0.0000
  band No.  band energies     occupation
    215       5.3929      1.00000
    216       5.5747      1.00000
    217       8.0973      0.00000
    218       8.1140      0.00000
 spin component 2
 k-point     9 :       0.5000    0.5000    0.0000
  band No.  band energies     occupation
    209       4.8643      1.00000
    210       4.8715      1.00000
    211       8.0527      0.00000
    212       8.0743      0.00000
```

So r²SCAN+rVV10+U has the valence top at (0, 0.5, 0), spin 1 and the conduction bottom at (0.5, 0.5, 0), spin 2, and its gap is 8.0527 − 5.5747 = 2.478 eV. The least direct gap is 2.523 eV, at (0, 0.5, 0), spin 1.

A semilocal functional tends to make gaps too narrow, so the levels were calculated again in the hybrid HSE06, with no U. A gap needs fewer k-points than a spectrum does. It was run at 500 eV on a 3×3×1 mesh, with the points where the band edges lay without a U added at no weight where the mesh lacks them. r²SCAN+U was run first with the same settings and no rVV10, to give the starting orbitals and a gap to compare with.

```
 spin component 1
 k-point     1 :       0.0000    0.0000    0.0000
  band No.  band energies     occupation
    215       5.3428      1.00000
    216       5.3778      1.00000
    217       8.0827      0.00000
    218       8.1181      0.00000
 k-point     2 :       0.3333    0.0000    0.0000
  band No.  band energies     occupation
    215       5.3257      1.00000
    216       5.4819      1.00000
    217       8.0699      0.00000
    218       8.0893      0.00000
 k-point     3 :       0.0000    0.3333    0.0000
  band No.  band energies     occupation
    215       5.3565      1.00000
    216       5.5552      1.00000
    217       8.1006      0.00000
    218       8.1188      0.00000
 k-point     4 :       0.3333    0.3333    0.0000
  band No.  band energies     occupation
    215       5.4060      1.00000
    216       5.4970      1.00000
    217       8.0684      0.00000
    218       8.0903      0.00000
 spin component 2
 k-point     1 :       0.0000    0.0000    0.0000
  band No.  band energies     occupation
    209       5.0467      1.00000
    210       5.1990      1.00000
    211       8.0898      0.00000
    212       8.1181      0.00000
 k-point     2 :       0.3333    0.0000    0.0000
  band No.  band energies     occupation
    209       4.9432      1.00000
    210       4.9629      1.00000
    211       8.0685      0.00000
    212       8.0905      0.00000
 k-point     3 :       0.0000    0.3333    0.0000
  band No.  band energies     occupation
    209       4.8808      1.00000
    210       5.0073      1.00000
    211       8.1004      0.00000
    212       8.1197      0.00000
 k-point     4 :       0.3333    0.3333    0.0000
  band No.  band energies     occupation
    209       4.9042      1.00000
    210       4.9453      1.00000
    211       8.0672      0.00000
    212       8.0901      0.00000
```

Its gap is 8.0672 − 5.5552 = 2.512 eV, and its least direct gap among these few points 2.545 eV. The hybrid then took these settings and cycles.

```
ENCUT = 500
NBANDS = 248
ISPIN = 2
GGA = PE
LHFCALC = True
HFSCREEN = 0.20787
PRECFOCK = Fast
```

```
       N       E                     dE             d eps       ncg     rms          rms(c)
DAV:   1    -0.629691715583E+03   -0.62969E+03   -0.12684E+01  6680   0.235E+01    0.585E+01
DAV:   2    -0.630065834769E+03   -0.37412E+00   -0.33136E+00  6560   0.106E+01    0.519E+01
DAV:   3    -0.630079377113E+03   -0.13542E-01   -0.48766E-01  7696   0.384E+00    0.399E+01
DAV:   4    -0.630088109404E+03   -0.87323E-02   -0.14963E-01  7456   0.185E+00    0.294E+01
DAV:   5    -0.630090891074E+03   -0.27817E-02   -0.37170E-02  6264   0.926E-01    0.216E+01
DAV:   6    -0.630092201958E+03   -0.13109E-02   -0.13104E-02  3904   0.557E-01    0.159E+01
DAV:   7    -0.630093167486E+03   -0.96553E-03   -0.85400E-03  3488   0.486E-01    0.119E+01
DAV:   8    -0.630093912568E+03   -0.74508E-03   -0.59739E-03  2960   0.452E-01    0.887E+00
DAV:   9    -0.630094472612E+03   -0.56004E-03   -0.45563E-03  2824   0.473E-01    0.664E+00
DAV:  10    -0.630095018606E+03   -0.54599E-03   -0.46955E-03  2720   0.452E-01    0.494E+00
DAV:  11    -0.630095456443E+03   -0.43784E-03   -0.35268E-03  2616   0.448E-01
   1 F= -.63009546E+03 E0= -.63009546E+03  d E =-.273634E-76  mag=     6.0000
```

These are its levels at every point that was run.

```
 spin component 1
 k-point     1 :       0.0000    0.0000    0.0000
  band No.  band energies     occupation
    215       4.8084      1.00000
    216       4.9755      1.00000
    217       7.9963      0.00000
    218       8.0252      0.00000
 k-point     2 :       0.3333    0.0000    0.0000
  band No.  band energies     occupation
    215       4.8565      1.00000
    216       5.0022      1.00000
    217       7.9722      0.00000
    218       7.9924      0.00000
 k-point     3 :       0.0000    0.3333    0.0000
  band No.  band energies     occupation
    215       4.9365      1.00000
    216       5.1047      1.00000
    217       8.0072      0.00000
    218       8.0245      0.00000
 k-point     4 :       0.3333    0.3333    0.0000
  band No.  band energies     occupation
    215       4.9616      1.00000
    216       5.0588      1.00000
    217       7.9683      0.00000
    218       7.9900      0.00000
 spin component 2
 k-point     1 :       0.0000    0.0000    0.0000
  band No.  band energies     occupation
    209       4.3141      1.00000
    210       4.4757      1.00000
    211       8.0017      0.00000
    212       8.0269      0.00000
 k-point     2 :       0.3333    0.0000    0.0000
  band No.  band energies     occupation
    209       4.1939      1.00000
    210       4.2211      1.00000
    211       7.9723      0.00000
    212       7.9952      0.00000
 k-point     3 :       0.0000    0.3333    0.0000
  band No.  band energies     occupation
    209       4.1344      1.00000
    210       4.2734      1.00000
    211       8.0085      0.00000
    212       8.0265      0.00000
 k-point     4 :       0.3333    0.3333    0.0000
  band No.  band energies     occupation
    209       4.1655      1.00000
    210       4.2068      1.00000
    211       7.9688      0.00000
    212       7.9915      0.00000
```

The valence top lies at (0, 0.333, 0) in spin 1 and the conduction bottom at (0.333, 0.333, 0) in spin 1, so the gap is 7.9683 − 5.1047 = 2.864 eV. Among these points the least direct gap is 2.902 eV, at (0, 0.333, 0). At the same settings the hybrid thus changes the gap by +0.352 eV. Those settings, with no rVV10, a lower cutoff and fewer points, take the gap from r²SCAN+rVV10+U's 2.478 to 2.512 eV, which no error bar here covers. Against the gap of the spectrum's own bands, HSE06's lies 2.8636 − 2.4780 = 0.3856 eV higher. Moving all their empty levels up by that puts their least direct gap at 2.523 + 0.386 = 2.91 eV.

HSE06's gap in this composition was used in choosing U, so the two gaps aren't independent.

These are the gaps within each spin, from the levels of those two runs.

| Spin | r²SCAN+U (eV) | HSE06 (eV) | Change |
| --- | --- | --- | --- |
| 1 | 2.513 | 2.864 | +0.351 |
| 2 | 2.868 | 3.493 | +0.625 |

So one shift doesn't suit every transition. The table of error bars also has the values with all of them moved by 0.625 eV, which shows what that could do to the permittivity and index, and doesn't apply to the edge.

For an error bar both were run again on a 2×2×1 mesh. First r²SCAN+U, then HSE06:

```
 spin component 1
 k-point     3 :       0.0000    0.5000    0.0000
  band No.  band energies     occupation
    215       5.4026      1.00000
    216       5.5850      1.00000
    217       8.1038      0.00000
    218       8.1201      0.00000
 spin component 2
 k-point     4 :       0.5000    0.5000    0.0000
  band No.  band energies     occupation
    209       4.8827      1.00000
    210       4.8899      1.00000
    211       8.0598      0.00000
    212       8.0817      0.00000
```

```
 spin component 1
 k-point     3 :       0.0000    0.5000    0.0000
  band No.  band energies     occupation
    215       4.9901      1.00000
    216       5.1325      1.00000
    217       8.0096      0.00000
    218       8.0263      0.00000
 spin component 1
 k-point     4 :       0.5000    0.5000    0.0000
  band No.  band energies     occupation
    215       5.0255      1.00000
    216       5.0277      1.00000
    217       7.9577      0.00000
    218       7.9789      0.00000
```

Here the gaps are 8.0598 − 5.5850 = 2.475 eV and 7.9577 − 5.1325 = 2.825 eV, so the hybrid's change is +0.350 eV. HSE06's gaps on the two meshes differ by |2.8636 − 2.8252| = 0.0384 eV.

Heavy atoms' orbitals make up part of the band edges, but the run with spin–orbit coupling gave no result, because the electrons didn't settle.

### Which transitions are allowed

A transition's oscillator strength along an axis is f = ΔE |r|² / (ħ²/2m), with r the dipole between its two states, read from VASP's file WAVEDER. It is added up over degenerate levels, for one spin. ħ²/2m is 3.810 eV Å². Here and below, physical constants are CODATA's. V1 is the highest filled band and C1 the lowest empty one. Here a transition counts as allowed if f reaches 0.05 along some axis, as forbidden if it stays under 0.001, and as weak in between. These are the lowest at the points of the further run, among those from at most the 11 highest filled bands to at most the 7 lowest empty ones, with r²SCAN+rVV10+U's own energies.

At (0, 0.5, 0):

| ΔE (eV) | Spin | From | To | r² along x, y, z (Å²) | f along x | f along y | f along z | Kind |
| --- | --- | --- | --- | --- | --- | --- | --- | --- |
| 2.523 | 1 | V1 (O p 50% and Cr d 46%) | C1 (Eu f 95%) | 0.0000, 0.0009, 0.0000 | 0.0000 | 0.0006 | 0.0000 | forbidden |
| 2.539 | 1 | V1 (O p 50% and Cr d 46%) | C2 (Eu f 95%) | 0.0000, 0.0000, 0.0022 | 0.0000 | 0.0000 | 0.0015 | weak |
| 2.567 | 1 | V1 (O p 50% and Cr d 46%) | C3 (Eu f 96%) | 0.0000, 0.0006, 0.0000 | 0.0000 | 0.0004 | 0.0000 | forbidden |
| 2.704 | 1 | V2 (Cr d 55% and O p 42%) | C1 (Eu f 95%) | 0.0000, 0.0001, 0.0000 | 0.0000 | 0.0001 | 0.0000 | forbidden |
| 2.721 | 1 | V2 (Cr d 55% and O p 42%) | C2 (Eu f 95%) | 0.0005, 0.0000, 0.0012 | 0.0003 | 0.0000 | 0.0009 | forbidden |
| 2.749 | 1 | V2 (Cr d 55% and O p 42%) | C3 (Eu f 96%) | 0.0000, 0.0003, 0.0000 | 0.0000 | 0.0002 | 0.0000 | forbidden |
| 2.927 | 1 | V3 (O p 50% and Cr d 45%) | C1 (Eu f 95%) | 0.0001, 0.0000, 0.0017 | 0.0001 | 0.0000 | 0.0013 | weak |
| 2.944 | 1 | V3 (O p 50% and Cr d 45%) | C2 (Eu f 95%) | 0.0000, 0.0000, 0.0000 | 0.0000 | 0.0000 | 0.0000 | forbidden |
| 2.972 | 1 | V3 (O p 50% and Cr d 45%) | C3 (Eu f 96%) | 0.0000, 0.0000, 0.0003 | 0.0000 | 0.0000 | 0.0002 | forbidden |
| 3.093 | 1 | V1 (O p 50% and Cr d 46%) | C4 (Nb d 58% and Cr d 29%) | 0.0000, 0.0000, 0.0000 | 0.0000 | 0.0000 | 0.0000 | forbidden |
| 3.099 | 1 | V4 (O p 59% and Cr d 38%) | C1 (Eu f 95%) | 0.0049, 0.0000, 0.0000 | 0.0040 | 0.0000 | 0.0000 | weak |
| 3.116 | 1 | V4 (O p 59% and Cr d 38%) | C2 (Eu f 95%) | 0.0000, 0.0001, 0.0000 | 0.0000 | 0.0001 | 0.0000 | forbidden |

At (0, 0.333, 0):

| ΔE (eV) | Spin | From | To | r² along x, y, z (Å²) | f along x | f along y | f along z | Kind |
| --- | --- | --- | --- | --- | --- | --- | --- | --- |
| 2.550 | 1 | V1 (O p 50% and Cr d 46%) | C1 (Eu f 94%) | 0.0000, 0.0005, 0.0000 | 0.0000 | 0.0003 | 0.0000 | forbidden |
| 2.568 | 1 | V1 (O p 50% and Cr d 46%) | C2 (Eu f 95%) | 0.0005, 0.0000, 0.0013 | 0.0004 | 0.0000 | 0.0009 | forbidden |
| 2.595 | 1 | V1 (O p 50% and Cr d 46%) | C3 (Eu f 96%) | 0.0000, 0.0003, 0.0000 | 0.0000 | 0.0002 | 0.0000 | forbidden |
| 2.748 | 1 | V2 (Cr d 55% and O p 42%) | C1 (Eu f 94%) | 0.0000, 0.0003, 0.0000 | 0.0000 | 0.0002 | 0.0000 | forbidden |
| 2.767 | 1 | V2 (Cr d 55% and O p 42%) | C2 (Eu f 95%) | 0.0006, 0.0000, 0.0010 | 0.0004 | 0.0000 | 0.0007 | forbidden |
| 2.793 | 1 | V2 (Cr d 55% and O p 42%) | C3 (Eu f 96%) | 0.0000, 0.0004, 0.0000 | 0.0000 | 0.0003 | 0.0000 | forbidden |
| 2.909 | 1 | V3 (O p 55% and Cr d 41%) | C1 (Eu f 94%) | 0.0006, 0.0000, 0.0010 | 0.0005 | 0.0000 | 0.0008 | forbidden |
| 2.927 | 1 | V3 (O p 55% and Cr d 41%) | C2 (Eu f 95%) | 0.0000, 0.0006, 0.0000 | 0.0000 | 0.0005 | 0.0000 | forbidden |
| 2.954 | 1 | V3 (O p 55% and Cr d 41%) | C3 (Eu f 96%) | 0.0000, 0.0000, 0.0000 | 0.0000 | 0.0000 | 0.0000 | forbidden |
| 3.070 | 1 | V4 (O p 57% and Cr d 39%) | C1 (Eu f 94%) | 0.0047, 0.0000, 0.0039 | 0.0037 | 0.0000 | 0.0031 | weak |
| 3.088 | 1 | V4 (O p 57% and Cr d 39%) | C2 (Eu f 95%) | 0.0000, 0.0003, 0.0000 | 0.0000 | 0.0003 | 0.0000 | forbidden |
| 3.102 | 2 | V1 (O p 95%) | C1 (Eu f 95%) | 0.0010, 0.0000, 0.0030 | 0.0008 | 0.0000 | 0.0025 | weak |

At (0.333, 0.333, 0):

| ΔE (eV) | Spin | From | To | r² along x, y, z (Å²) | f along x | f along y | f along z | Kind |
| --- | --- | --- | --- | --- | --- | --- | --- | --- |
| 2.576 | 1 | V1 (Cr d 49% and O p 48%) | C1 (Eu f 95%) | 0.0005, 0.0001, 0.0006 | 0.0003 | 0.0000 | 0.0004 | forbidden |
| 2.598 | 1 | V1 (Cr d 49% and O p 48%) | C2 (Eu f 95%) | 0.0022, 0.0002, 0.0000 | 0.0015 | 0.0001 | 0.0000 | weak |
| 2.631 | 1 | V1 (Cr d 49% and O p 48%) | C3 (Eu f 96%) | 0.0003, 0.0001, 0.0006 | 0.0002 | 0.0001 | 0.0004 | forbidden |
| 2.667 | 1 | V2 (O p 48% and Cr d 48%) | C1 (Eu f 95%) | 0.0003, 0.0001, 0.0001 | 0.0002 | 0.0001 | 0.0001 | forbidden |
| 2.689 | 1 | V2 (O p 48% and Cr d 48%) | C2 (Eu f 95%) | 0.0017, 0.0004, 0.0005 | 0.0012 | 0.0003 | 0.0003 | weak |
| 2.722 | 1 | V2 (O p 48% and Cr d 48%) | C3 (Eu f 96%) | 0.0004, 0.0003, 0.0001 | 0.0003 | 0.0002 | 0.0001 | forbidden |
| 2.894 | 1 | V3 (O p 51% and Cr d 44%) | C1 (Eu f 95%) | 0.0006, 0.0011, 0.0005 | 0.0005 | 0.0008 | 0.0003 | forbidden |
| 2.917 | 1 | V3 (O p 51% and Cr d 44%) | C2 (Eu f 95%) | 0.0024, 0.0005, 0.0008 | 0.0018 | 0.0004 | 0.0006 | weak |
| 2.949 | 1 | V3 (O p 51% and Cr d 44%) | C3 (Eu f 96%) | 0.0004, 0.0006, 0.0002 | 0.0003 | 0.0005 | 0.0001 | forbidden |
| 2.958 | 1 | V4 (O p 49% and Cr d 47%) | C1 (Eu f 95%) | 0.0004, 0.0001, 0.0003 | 0.0003 | 0.0001 | 0.0002 | forbidden |
| 2.980 | 1 | V4 (O p 49% and Cr d 47%) | C2 (Eu f 95%) | 0.0023, 0.0019, 0.0000 | 0.0018 | 0.0015 | 0.0000 | weak |
| 3.013 | 1 | V4 (O p 49% and Cr d 47%) | C3 (Eu f 96%) | 0.0019, 0.0002, 0.0006 | 0.0015 | 0.0002 | 0.0005 | weak |

At Γ:

| ΔE (eV) | Spin | From | To | r² along x, y, z (Å²) | f along x | f along y | f along z | Kind |
| --- | --- | --- | --- | --- | --- | --- | --- | --- |
| 2.708 | 1 | V1 (Cr d 56% and O p 41%) | C1 (Eu f 90%) | 0.0000, 0.0008, 0.0000 | 0.0000 | 0.0006 | 0.0000 | forbidden |
| 2.745 | 1 | V1 (Cr d 56% and O p 41%) | C2 (Eu f 95%) | 0.0013, 0.0000, 0.0000 | 0.0009 | 0.0000 | 0.0000 | forbidden |
| 2.745 | 1 | V2 (O p 67% and Cr d 31%) | C1 (Eu f 90%) | 0.0026, 0.0000, 0.0002 | 0.0019 | 0.0000 | 0.0002 | weak |
| 2.764 | 1 | V1 (Cr d 56% and O p 41%) | C3 (Eu f 94%) | 0.0000, 0.0003, 0.0000 | 0.0000 | 0.0002 | 0.0000 | forbidden |
| 2.782 | 1 | V2 (O p 67% and Cr d 31%) | C2 (Eu f 95%) | 0.0000, 0.0002, 0.0000 | 0.0000 | 0.0001 | 0.0000 | forbidden |
| 2.801 | 1 | V2 (O p 67% and Cr d 31%) | C3 (Eu f 94%) | 0.0004, 0.0000, 0.0000 | 0.0003 | 0.0000 | 0.0000 | forbidden |
| 2.828 | 1 | V3 (O p 66% and Cr d 30%) | C1 (Eu f 90%) | 0.0000, 0.0024, 0.0000 | 0.0000 | 0.0018 | 0.0000 | weak |
| 2.864 | 1 | V3 (O p 66% and Cr d 30%) | C2 (Eu f 95%) | 0.0000, 0.0000, 0.0005 | 0.0000 | 0.0000 | 0.0004 | forbidden |
| 2.883 | 1 | V3 (O p 66% and Cr d 30%) | C3 (Eu f 94%) | 0.0000, 0.0003, 0.0000 | 0.0000 | 0.0002 | 0.0000 | forbidden |
| 2.895 | 1 | V4 (O p 94%) | C1 (Eu f 90%) | 0.0026, 0.0000, 0.0011 | 0.0020 | 0.0000 | 0.0008 | weak |
| 2.899 | 2 | V1 (O p 95%) | C1 (Eu f 93%) | 0.0030, 0.0000, 0.0005 | 0.0023 | 0.0000 | 0.0004 | weak |
| 2.928 | 2 | V1 (O p 95%) | C2 (Eu f 95%) | 0.0000, 0.0000, 0.0000 | 0.0000 | 0.0000 | 0.0000 | forbidden |

The lowest transition, at (0, 0.5, 0), goes from O p 50% and Cr d 46% to Eu f 95%. It is forbidden. None of the transitions listed is allowed.

### The spectrum

These are rows of VASP's imaginary part, every 0.1 eV and then every 0.5, on the 4×4×1 mesh, from just under the gap, before any shift.

```
  frequency dependent IMAGINARY DIELECTRIC FUNCTION (independent particle, no local field effects) density-density
     E(ev)      X         Y         Z
    2.300000    0.000003    0.000004    0.000004
    2.400000    0.000272    0.000169    0.000204
    2.500000    0.005911    0.001520    0.002169
    2.600000    0.027485    0.004116    0.005590
    2.700000    0.025006    0.005220    0.004933
    2.800000    0.014624    0.007725    0.006205
    2.900000    0.025261    0.019322    0.013114
    3.000000    0.042414    0.036494    0.036398
    3.100000    0.090649    0.085361    0.144619
    3.200000    0.161454    0.215722    0.293764
    3.300000    0.258428    0.286815    0.344465
    3.400000    0.347745    0.283808    0.311062
    3.500000    0.411295    0.376182    0.324356
    3.600000    0.396792    0.456421    0.388714
    3.700000    0.428529    0.435902    0.402025
    3.800000    0.475705    0.519333    0.455374
    3.900000    0.470527    0.604666    0.510637
    4.000000    0.715098    0.785429    0.658361
    4.100000    1.136144    0.955956    0.736752
    4.200000    1.438047    1.157441    0.960231
    4.300000    1.484451    1.378027    1.173496
    4.400000    1.855046    1.757514    1.260239
    4.500000    2.338416    1.986255    1.548535
    4.600000    3.104037    2.339766    2.051620
    4.700000    4.252883    2.955866    2.511464
    4.800000    5.294743    3.264455    3.112681
    4.900000    6.611125    3.985399    3.824534
    5.000000    7.159595    4.282557    3.871562
    5.100000    7.463228    4.785029    4.132509
    5.200000    8.063404    5.313482    4.952146
    5.300000    8.286067    5.662558    5.075935
    5.400000    7.584580    5.719638    5.243080
    5.500000    6.877293    5.566294    5.026551
    5.600000    6.434730    5.503959    4.704779
    5.700000    6.122730    6.092684    4.540575
    5.800000    6.059737    5.894738    4.643338
    5.900000    5.971310    5.127526    4.957463
    6.000000    6.048948    4.391389    4.990653
    6.100000    6.203450    4.307339    5.080056
    6.200000    6.009077    4.438332    5.228223
    6.300000    5.546937    4.340430    5.331284
    6.400000    5.263075    4.157513    5.300137
    6.500000    5.424211    4.045518    4.649832
    6.600000    4.960179    3.840976    4.272639
    6.700000    4.663135    3.917034    4.258765
    6.800000    4.896003    4.015091    4.369134
    6.900000    5.166793    4.081050    4.539149
    7.000000    5.145692    4.261670    4.695327
    7.100000    5.083020    4.346341    4.642279
    7.200000    5.017913    4.369593    4.905407
    7.300000    4.607491    4.295975    4.894463
    7.400000    4.399696    4.364898    4.651933
    7.500000    4.304321    4.547236    4.696907
    7.600000    4.382345    4.639068    4.857295
    7.700000    4.235354    4.734692    4.787909
    7.800000    4.410119    4.773264    4.951598
    7.900000    4.748158    4.792054    5.390452
    8.000000    4.703869    4.976867    5.649084
    8.100000    4.590728    4.836518    5.437096
    8.200000    4.703500    4.748763    5.810560
    8.300000    4.921612    4.739118    6.082172
    8.400000    5.110566    4.598785    6.327460
    8.500000    5.112465    4.440949    6.120015
    8.600000    5.037486    4.845079    6.188256
    8.700000    5.006579    5.176144    6.472320
    8.800000    5.116158    5.296993    6.536299
    8.900000    5.442861    5.396837    6.225989
    9.000000    5.790162    5.468425    6.128797
    9.100000    5.978642    5.366193    6.318025
    9.200000    5.857783    5.350913    6.226800
    9.300000    5.784637    5.594655    6.269448
    9.400000    5.886240    5.352764    6.144068
    9.500000    5.993591    5.365726    5.762652
    9.600000    5.907268    5.203882    5.613790
    9.700000    5.822703    5.138534    5.842300
    9.800000    5.904373    5.152587    5.824849
    9.900000    6.133342    5.143494    5.510809
   10.000000    6.077677    5.018035    4.985008
   10.100000    5.771382    5.218414    4.718273
   10.200000    5.564372    5.429937    4.840604
   10.300000    5.273672    5.161979    4.807618
   10.400000    4.910674    4.996971    4.682483
   10.500000    4.689772    5.266905    4.414958
   10.600000    4.429103    5.063202    4.105740
   10.700000    4.249236    4.733927    3.958079
   10.800000    4.098769    4.558869    3.765087
   10.900000    3.885630    4.337707    3.796895
   11.000000    3.781130    4.312929    3.685356
   11.100000    3.818978    4.402613    3.583600
   11.200000    3.646422    4.532640    3.502038
   11.300000    3.420975    4.323786    3.525677
   11.400000    3.394662    4.066431    3.526039
   11.500000    3.194952    3.650717    3.385220
   11.600000    3.140228    3.304991    3.344096
   11.700000    3.033969    3.201414    3.177312
   11.800000    2.952044    3.027145    3.007704
   11.900000    2.814756    2.860876    2.947674
   12.000000    2.697627    2.826762    2.855785
   12.100000    2.727574    2.788137    2.740214
   12.200000    2.618492    2.666054    2.502036
   12.300000    2.505562    2.561832    2.351701
   12.400000    2.172564    2.396506    2.280183
   12.500000    1.857885    2.233865    2.188887
   13.000000    1.563510    1.680977    1.817199
   13.500000    1.409882    1.549010    1.464996
   14.000000    1.168598    1.127850    1.173290
   14.500000    1.255058    1.174570    1.124775
   15.000000    0.985632    0.977342    1.120101
   15.500000    0.939617    1.121799    1.005732
   16.000000    1.053486    1.054897    1.114758
   16.500000    0.951699    1.127533    1.155047
   17.000000    0.954145    0.966195    1.144390
   17.500000    1.017068    1.049876    1.129107
   18.000000    1.184069    1.139083    1.085994
   18.500000    1.178559    1.344732    1.210728
   19.000000    1.183065    1.293320    1.190397
   19.500000    1.163743    1.290427    1.188804
   20.000000    1.238879    1.339542    1.465899
   20.500000    1.229361    1.477311    1.196404
   21.000000    1.254395    1.387301    1.262712
```

Further known sources of error: the limited number of empty bands.
